# Polymorphs under pressure: CaCu5P4O16, polymorph F2

DFT here is VASP in r²SCAN+rVV10.

The nominal charges in CaCu5P4O16 are Ca +2, Cu +2, P +5 and O -2.

## The polymorphs of CaCu5P4O16 under pressure

Pressure favours the denser polymorph, since its free energy rises at a rate equal to its volume. All are counted from F2, which has the lowest free energy at 300 K among those calculated in DFT, though it need not have the lowest static energy. To first order, one that lies ΔF above it and differs in volume by ΔV overtakes it at P = −ΔF/ΔV, where one GPa times one Å³ is 6.2415 meV. The static energy ΔE gives a second estimate, without vibrations or the orderings' entropy.

No new runs are needed for this. A static energy is that of the polymorph's lowest state, as it was relaxed for the ranking in r²SCAN+rVV10 without a U and with spins started parallel, with no spin–orbit coupling, and a volume is the mean over its states by their shares at 300 K. The free energies are those of the polymorphs' ranking, which adds the learned potential's harmonic vibrations and the orderings' entropy to DFT's energies. A relaxation settles a volume only roughly, so a ΔV within a chosen 0.5%, here 0.056 Å³/atom, is taken to leave the crossing unresolved.

| polymorph | volume (Å³/atom) | ΔV (Å³/atom) | ΔF at 300 K (meV/atom) | static ΔE (meV/atom) | crossing at 300 K (GPa) | static crossing (GPa) |
| --- | --- | --- | --- | --- | --- | --- |
| F2 | 11.212 | 0.000 | 0.00 | 0.00 | — | — |
| F3 | 10.876 | -0.336 | +1.39 | +0.84 | 0.66 | 0.40 |
| F1 | 11.095 | -0.117 | +6.63 | +4.46 | 9.08 | 6.11 |
| S29 | 11.104 | -0.108 | +7.21 | +6.99 | 10.70 | 10.37 |
| S35 | 10.972 | -0.240 | +7.46 | +7.12 | 4.98 | 4.75 |
| S44 | 11.152 | -0.060 | +8.39 | +8.36 | above 16.4 | above 16.4 |
| S42 | 11.104 | -0.108 | +11.91 | +11.45 | above 16.4 | above 16.4 |
| S47 | 11.053 | -0.159 | +12.27 | +11.49 | 12.36 | 11.58 |
| S685 | 11.588 | +0.376 | +31.17 | +29.97 | none | none |
| S449 | 12.259 | +1.047 | +33.93 | +33.09 | none | none |

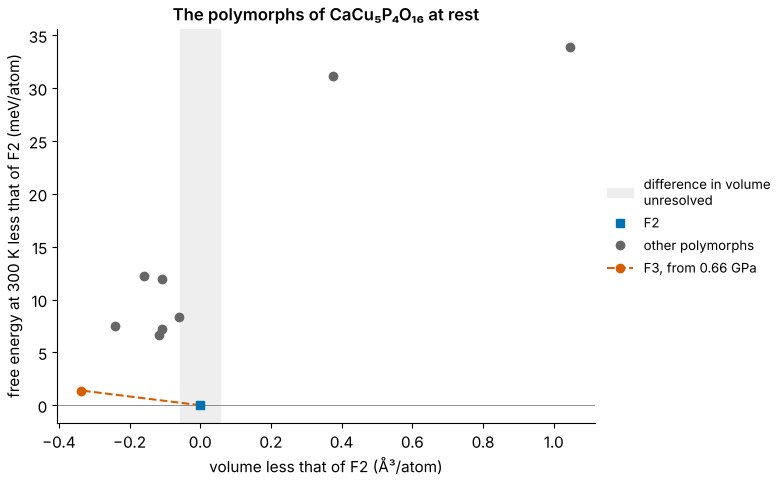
Each polymorph's free energy at 300 K against its static volume, both counted from those of F2. Pressure favours the points to the left. A dashed line leads to each polymorph that takes over, and its steepness is proportional to the pressure at which it does.

First order neglects that two polymorphs may compress differently, so it holds only at a pressure that is small beside the bulk modulus. That of F2's main ordering is 81.9 GPa, and the order is followed to a fifth of it, 16.4 GPa. At 300 K, F3 takes over from F2 at 1.39/(0.336 × 6.2415) = 0.66 GPa. Moving their difference in volume by 0.056 either way makes that 0.57 to 0.80 GPa, and each meV per atom of error in their free energies moves it by 0.48 GPa.

### How far to trust it

The thermal terms are the learned potential's and harmonic, which is poor for a polymorph with soft modes, and nothing here measures their error. The volumes are static ones at rest, so thermal expansion is left out. Only polymorphs that were calculated in DFT are compared, so a denser one that is high at rest would be missed, and so would decomposition into other compounds. The first-order comparison has no U, whose effect on that order wasn't calculated.
